# The orderings of BaTi12Zn4 on framework F3

BaTi12Zn4 is treated as an alloy, with no charges. This lists ways in which its elements can be arranged on one framework, each relaxed, atoms and cell together. These energies come from a learned interatomic potential, not from DFT, and are for static structures at zero pressure.

Framework F3 was taken from state S127. In its cell of 34 atoms, Ti and Zn share sites, which gives 10518300 arrangements. With the shared sites taken as alike it has space group I4/mmm, and 16 symmetry operations map the cell on itself. 1363 distinct ones were relaxed. A lattice cluster expansion proposed most of them, by importance sampling, but every energy is the potential's own.

The mean cell, in Å and degrees: a 4.038, b 4.037, c 40.058, α 92.9, β 92.9, γ 90.0
Its other atoms, in fractional coordinates:
Ba 0.537 0.541 0.081
Ba 0.596 0.594 0.188
The shared sites:
1 0.716 0.716 0.431
2 0.791 0.292 0.584
3 0.316 0.317 0.635
4 0.392 0.894 0.788
5 0.417 0.420 0.839
6 0.492 0.996 0.991
7 0.666 0.665 0.330
8 0.691 0.190 0.381
9 0.741 0.241 0.482
10 0.766 0.767 0.533
11 0.341 0.843 0.686
12 0.442 0.945 0.890
13 0.366 0.368 0.736
14 0.467 0.470 0.940
15 0.015 0.018 0.036
16 0.640 0.139 0.279
17 0.216 0.216 0.432
18 0.291 0.792 0.584
19 0.816 0.817 0.635
20 0.892 0.394 0.788
21 0.917 0.920 0.839
22 0.992 0.496 0.991
23 0.165 0.164 0.329
24 0.191 0.690 0.381
25 0.241 0.741 0.482
26 0.266 0.267 0.533
27 0.841 0.343 0.685
28 0.942 0.445 0.890
29 0.866 0.868 0.736
30 0.968 0.971 0.941
31 0.118 0.116 0.233
32 0.140 0.639 0.279

Each line gives the elements on the shared sites in that order, the space group before relaxing if it isn't P1, the number of arrangements that symmetry makes the same as this one, the relaxed volume in Å³/atom, and the energy in meV per atom above the lowest state of BaTi12Zn4 that the search found. These are the 100 lowest of the 1363, in no order.

Ti Ti Ti Ti Ti Ti Ti Zn Ti Ti Ti Zn Zn Ti Zn Ti Ti Ti Ti Ti Ti Ti Ti Zn Ti Zn Ti Ti Zn Ti Zn Ti, Imm2, ×4, 19.29, +10.5
Ti Ti Ti Ti Ti Ti Ti Zn Ti Ti Zn Zn Ti Ti Zn Ti Ti Ti Ti Ti Ti Ti Ti Zn Ti Zn Zn Ti Ti Ti Zn Ti, Imm2, ×4, 19.28, +10.5
Ti Ti Ti Ti Ti Ti Ti Zn Ti Zn Ti Ti Ti Ti Zn Ti Ti Ti Zn Zn Ti Ti Ti Zn Ti Ti Ti Zn Ti Ti Zn Ti, Imm2, ×4, 19.20, +13.2
Ti Ti Ti Ti Ti Ti Ti Ti Ti Zn Ti Zn Ti Ti Zn Ti Ti Ti Ti Zn Ti Ti Ti Zn Ti Zn Ti Zn Ti Ti Zn Ti, Imm2, ×4, 19.29, +15.4
Ti Ti Zn Zn Ti Ti Ti Ti Zn Ti Ti Ti Ti Ti Zn Ti Ti Ti Zn Zn Ti Ti Ti Ti Zn Ti Ti Ti Ti Ti Zn Ti, I4/mmm, ×1, 19.43, +8.3
Ti Ti Ti Ti Ti Ti Ti Zn Ti Zn Zn Ti Ti Ti Zn Ti Ti Ti Ti Ti Ti Ti Ti Zn Ti Zn Zn Ti Ti Ti Zn Ti, I4mm, ×2, 19.44, +6.9
Ti Ti Ti Ti Ti Ti Ti Ti Ti Ti Ti Zn Ti Ti Zn Ti Ti Ti Zn Ti Ti Ti Ti Zn Zn Ti Ti Zn Zn Ti Zn Ti, Imm2, ×4, 19.20, +13.3
Zn Zn Ti Ti Ti Zn Ti Ti Ti Ti Ti Ti Ti Ti Zn Ti Zn Zn Ti Ti Ti Zn Ti Ti Ti Ti Ti Ti Ti Ti Zn Ti, I4mm, ×2, 19.45, +14.8
Ti Ti Ti Ti Zn Ti Ti Zn Ti Ti Zn Ti Ti Ti Zn Ti Ti Ti Ti Ti Zn Ti Ti Ti Ti Zn Zn Ti Ti Ti Zn Ti, Imm2, ×4, 19.25, +11.3
Ti Ti Ti Ti Zn Ti Ti Zn Ti Ti Ti Ti Ti Ti Zn Ti Ti Ti Ti Ti Zn Ti Ti Zn Ti Zn Zn Ti Ti Ti Zn Ti, Imm2, ×4, 19.29, +10.8
Ti Ti Ti Ti Zn Ti Ti Zn Ti Zn Zn Ti Ti Ti Zn Ti Ti Ti Ti Ti Ti Ti Ti Ti Ti Zn Zn Ti Ti Ti Zn Ti, Imm2, ×4, 19.30, +11.1
Zn Ti Zn Zn Ti Ti Ti Ti Ti Ti Ti Ti Ti Ti Zn Ti Zn Ti Zn Zn Ti Ti Ti Ti Ti Ti Ti Ti Ti Ti Zn Ti, I4mm, ×2, 19.38, +8.8
Ti Ti Zn Zn Ti Ti Ti Zn Ti Ti Ti Ti Ti Ti Zn Ti Ti Ti Zn Ti Ti Ti Ti Zn Ti Ti Ti Zn Ti Ti Zn Ti, Imm2, ×4, 19.26, +13.9
Ti Ti Ti Ti Ti Ti Ti Zn Ti Ti Ti Zn Zn Ti Zn Ti Ti Zn Ti Ti Ti Ti Ti Zn Ti Ti Ti Ti Zn Ti Zn Ti, Imm2, ×4, 19.27, +10.5
Ti Ti Zn Ti Ti Ti Ti Zn Ti Ti Ti Zn Zn Ti Zn Ti Ti Ti Ti Ti Ti Ti Ti Zn Ti Ti Ti Zn Ti Ti Zn Ti, I4mm, ×2, 19.32, +11.0
Ti Ti Ti Zn Ti Ti Ti Zn Ti Zn Ti Zn Ti Ti Zn Ti Ti Ti Ti Ti Ti Ti Ti Zn Ti Zn Ti Ti Ti Ti Zn Ti, Imm2, ×4, 19.29, +11.6
Ti Ti Zn Ti Ti Ti Ti Ti Ti Ti Ti Zn Ti Ti Zn Ti Zn Ti Zn Zn Ti Ti Ti Ti Ti Ti Ti Zn Ti Ti Zn Ti, Imm2, ×4, 19.25, +14.8
Ti Ti Ti Ti Ti Ti Ti Zn Zn Ti Ti Zn Zn Ti Zn Ti Ti Ti Zn Ti Ti Ti Ti Ti Ti Ti Ti Zn Ti Ti Zn Ti, Imm2, ×4, 19.20, +15.2
Ti Ti Ti Ti Ti Ti Ti Zn Ti Ti Ti Zn Zn Ti Zn Ti Ti Ti Ti Ti Ti Ti Ti Ti Ti Zn Ti Zn Zn Ti Zn Ti, Imm2, ×4, 19.29, +10.7
Ti Zn Ti Zn Ti Ti Ti Zn Ti Ti Ti Zn Ti Ti Zn Ti Ti Ti Ti Ti Ti Ti Ti Zn Ti Ti Ti Zn Ti Ti Zn Ti, Imm2, ×4, 19.27, +14.4
Ti Zn Ti Ti Zn Ti Ti Zn Zn Ti Ti Ti Ti Ti Zn Ti Ti Ti Ti Ti Zn Ti Ti Ti Ti Ti Zn Ti Ti Ti Zn Ti, Imm2, ×4, 19.14, +15.4
Ti Ti Ti Ti Zn Ti Ti Ti Ti Zn Zn Ti Ti Ti Zn Ti Ti Ti Ti Ti Zn Ti Ti Ti Ti Zn Zn Ti Ti Ti Zn Ti, I4mm, ×2, 19.39, +7.9
Ti Ti Ti Ti Zn Ti Ti Zn Ti Zn Zn Ti Ti Ti Zn Ti Ti Ti Ti Ti Zn Ti Ti Ti Ti Ti Zn Ti Ti Ti Zn Ti, Imm2, ×4, 19.25, +11.3
Ti Ti Ti Ti Ti Ti Ti Zn Ti Zn Ti Zn Zn Ti Zn Ti Ti Ti Zn Ti Ti Ti Ti Ti Ti Ti Ti Zn Ti Ti Zn Ti, Imm2, ×4, 19.19, +15.6
Ti Zn Ti Ti Zn Ti Ti Zn Ti Ti Ti Ti Zn Ti Zn Ti Ti Zn Ti Ti Ti Ti Ti Zn Ti Ti Ti Ti Ti Ti Zn Ti, I4mm, ×2, 19.24, +11.2
Ti Zn Ti Ti Ti Ti Ti Zn Ti Ti Ti Ti Zn Ti Zn Ti Ti Zn Ti Ti Ti Ti Ti Zn Ti Ti Ti Ti Ti Zn Zn Ti, I4mm, ×2, 19.25, +15.6
Ti Ti Ti Ti Ti Ti Ti Ti Ti Zn Ti Zn Zn Ti Zn Ti Ti Ti Ti Ti Ti Ti Ti Zn Ti Zn Ti Ti Zn Ti Zn Ti, I-4m2, ×2, 19.23, +11.0
Ti Zn Ti Ti Ti Ti Ti Zn Zn Ti Ti Zn Zn Ti Zn Ti Ti Ti Ti Ti Ti Ti Ti Ti Ti Ti Ti Ti Zn Ti Zn Ti, Imm2, ×4, 19.15, +14.2
Ti Ti Ti Ti Zn Ti Ti Zn Ti Zn Zn Ti Ti Ti Zn Ti Ti Ti Ti Ti Zn Ti Ti Ti Ti Zn Ti Ti Ti Ti Zn Ti, Imm2, ×4, 19.25, +11.1
Ti Ti Ti Ti Zn Ti Ti Zn Ti Zn Ti Ti Ti Ti Zn Ti Ti Ti Ti Ti Zn Ti Ti Zn Ti Zn Ti Ti Ti Ti Zn Ti, I4mm, ×2, 19.37, +7.5
Zn Ti Ti Ti Ti Ti Ti Ti Ti Zn Ti Zn Zn Ti Zn Ti Ti Ti Ti Ti Ti Ti Ti Ti Ti Ti Ti Zn Zn Ti Zn Ti, I4mm, ×2, 19.25, +11.5
Zn Ti Zn Ti Ti Ti Ti Ti Ti Ti Ti Ti Ti Ti Zn Ti Zn Ti Zn Zn Ti Ti Ti Ti Ti Ti Ti Zn Ti Ti Zn Ti, Imm2, ×4, 19.23, +11.7
Zn Ti Ti Ti Zn Ti Ti Ti Ti Ti Zn Ti Ti Ti Zn Ti Zn Ti Ti Ti Zn Ti Ti Ti Ti Ti Zn Ti Ti Ti Zn Ti, I4mm, ×2, 19.36, +8.7
Ti Ti Ti Ti Ti Ti Ti Zn Ti Zn Zn Zn Ti Ti Zn Ti Ti Ti Ti Ti Ti Ti Ti Zn Ti Zn Ti Ti Ti Ti Zn Ti, Imm2, ×4, 19.29, +11.0
Ti Zn Ti Ti Ti Ti Ti Ti Ti Ti Ti Zn Ti Ti Zn Ti Zn Zn Ti Ti Ti Ti Ti Ti Ti Ti Ti Zn Zn Ti Zn Ti, I4mm, ×2, 19.27, +10.6
Ti Ti Ti Ti Ti Ti Ti Zn Ti Ti Ti Zn Ti Ti Zn Ti Ti Ti Ti Ti Ti Ti Ti Zn Ti Zn Ti Zn Zn Ti Zn Ti, I4/mmm, ×1, 19.35, +10.0
Ti Ti Zn Ti Ti Ti Ti Ti Zn Ti Ti Zn Ti Ti Zn Ti Ti Ti Ti Zn Ti Ti Ti Ti Zn Ti Ti Zn Ti Ti Zn Ti, Imm2, ×4, 19.26, +15.6
Ti Ti Ti Zn Ti Ti Ti Zn Ti Zn Ti Ti Ti Ti Zn Ti Ti Ti Zn Zn Ti Ti Ti Zn Ti Ti Ti Ti Ti Ti Zn Ti, I4mm, ×2, 19.27, +11.5
Ti Ti Ti Ti Ti Ti Ti Ti Ti Zn Ti Zn Ti Ti Zn Ti Ti Ti Zn Ti Ti Ti Ti Zn Ti Ti Ti Zn Zn Ti Zn Ti, Imm2, ×4, 19.18, +13.9
Zn Zn Ti Ti Ti Ti Ti Ti Ti Ti Ti Ti Ti Ti Zn Ti Zn Zn Ti Zn Ti Ti Ti Ti Ti Ti Ti Zn Ti Ti Zn Ti, Imm2, ×4, 19.23, +11.8
Ti Ti Ti Ti Ti Ti Ti Zn Ti Zn Ti Zn Ti Ti Zn Ti Ti Ti Ti Ti Ti Ti Ti Zn Ti Ti Ti Zn Zn Ti Zn Ti, I4mm, ×2, 19.35, +10.5
Ti Zn Ti Ti Ti Ti Ti Zn Zn Ti Ti Zn Ti Ti Zn Ti Ti Ti Ti Ti Ti Ti Ti Ti Ti Ti Ti Zn Zn Ti Zn Ti, Imm2, ×4, 19.20, +13.9
Ti Ti Ti Zn Ti Ti Ti Zn Ti Zn Ti Ti Ti Ti Zn Ti Ti Ti Ti Zn Ti Ti Ti Zn Ti Zn Ti Ti Ti Ti Zn Ti, I4mm, ×2, 19.38, +7.8
Ti Ti Zn Zn Ti Ti Ti Zn Zn Ti Ti Ti Ti Ti Zn Ti Ti Ti Zn Zn Ti Ti Ti Ti Ti Ti Ti Ti Ti Ti Zn Ti, Imm2, ×4, 19.28, +12.0
Ti Ti Zn Ti Ti Ti Ti Zn Zn Ti Ti Zn Ti Ti Zn Ti Ti Ti Zn Ti Ti Ti Ti Ti Ti Ti Ti Zn Ti Ti Zn Ti, Imm2, ×4, 19.28, +11.4
Ti Ti Zn Zn Ti Ti Ti Zn Ti Ti Ti Zn Ti Ti Zn Ti Ti Ti Zn Zn Ti Ti Ti Ti Ti Ti Ti Ti Ti Ti Zn Ti, Imm2, ×4, 19.25, +15.7
Zn Ti Ti Ti Ti Ti Ti Ti Ti Zn Zn Ti Ti Ti Zn Ti Zn Ti Ti Ti Ti Ti Ti Ti Ti Ti Zn Zn Ti Ti Zn Ti, Imm2, ×4, 19.23, +15.8
Ti Ti Ti Ti Ti Ti Ti Zn Ti Zn Ti Zn Ti Ti Zn Ti Ti Ti Ti Ti Ti Ti Ti Zn Ti Zn Ti Zn Ti Ti Zn Ti, I4mm, ×2, 19.43, +6.4
Ti Ti Ti Ti Zn Ti Ti Zn Ti Ti Ti Ti Ti Ti Zn Ti Ti Zn Ti Ti Zn Ti Ti Zn Ti Ti Ti Ti Zn Ti Zn Ti, Imm2, ×4, 19.27, +15.5
Ti Ti Ti Ti Zn Ti Ti Zn Ti Zn Ti Ti Zn Ti Zn Ti Ti Ti Ti Ti Zn Ti Ti Zn Ti Ti Ti Ti Ti Ti Zn Ti, I4mm, ×2, 19.27, +15.5
Ti Ti Ti Zn Ti Ti Ti Zn Ti Ti Ti Zn Ti Ti Zn Ti Ti Ti Ti Ti Ti Ti Ti Zn Ti Zn Ti Zn Ti Ti Zn Ti, Imm2, ×4, 19.34, +15.1
Ti Zn Ti Ti Ti Ti Ti Zn Ti Ti Ti Zn Zn Ti Zn Ti Ti Zn Ti Ti Ti Ti Ti Ti Ti Ti Ti Zn Ti Ti Zn Ti, Imm2, ×4, 19.28, +10.5
Ti Zn Ti Ti Ti Ti Ti Ti Ti Ti Ti Zn Zn Ti Zn Ti Zn Zn Ti Ti Ti Ti Ti Ti Ti Ti Ti Zn Ti Ti Zn Ti, I4mm, ×2, 19.27, +10.6
Ti Ti Ti Ti Ti Ti Ti Zn Ti Zn Ti Ti Ti Ti Zn Ti Ti Ti Ti Ti Zn Ti Ti Zn Ti Zn Zn Ti Ti Ti Zn Ti, Imm2, ×4, 19.27, +10.8
Ti Ti Ti Ti Ti Ti Ti Zn Ti Zn Zn Ti Ti Ti Zn Ti Ti Ti Ti Ti Zn Ti Ti Ti Ti Zn Zn Ti Ti Ti Zn Ti, Imm2, ×4, 19.28, +11.1
Ti Ti Ti Ti Ti Ti Ti Zn Ti Zn Zn Zn Ti Ti Zn Ti Ti Ti Ti Ti Ti Ti Ti Ti Ti Zn Zn Ti Ti Ti Zn Ti, Imm2, ×4, 19.26, +11.0
Ti Zn Ti Ti Ti Ti Ti Zn Ti Ti Ti Ti Zn Ti Zn Ti Ti Zn Ti Ti Ti Ti Ti Zn Ti Ti Ti Ti Zn Ti Zn Ti, I4mm, ×2, 19.39, +7.2
Ti Ti Ti Zn Ti Ti Ti Ti Ti Zn Zn Zn Ti Ti Zn Ti Ti Ti Ti Ti Ti Ti Ti Zn Ti Zn Ti Ti Ti Ti Zn Ti, Imm2, ×4, 19.15, +14.2
Ti Ti Ti Ti Ti Ti Ti Zn Ti Ti Ti Zn Zn Ti Zn Ti Ti Zn Ti Ti Ti Ti Ti Zn Ti Ti Ti Zn Ti Ti Zn Ti, Imm2, ×4, 19.33, +10.1
Ti Ti Ti Ti Ti Ti Ti Zn Ti Zn Ti Zn Ti Ti Zn Ti Ti Ti Ti Zn Ti Ti Ti Zn Ti Zn Ti Ti Ti Ti Zn Ti, Imm2, ×4, 19.28, +14.1
Ti Ti Ti Ti Ti Ti Ti Ti Ti Zn Ti Ti Zn Ti Zn Ti Ti Ti Ti Ti Ti Ti Ti Zn Ti Zn Ti Zn Zn Ti Zn Ti, Immm, ×2, 19.28, +10.9
Zn Zn Ti Ti Ti Ti Ti Ti Ti Ti Ti Ti Ti Ti Zn Ti Zn Zn Ti Ti Zn Ti Ti Ti Ti Ti Ti Ti Zn Ti Zn Ti, I4mm, ×2, 19.22, +11.9
Zn Zn Ti Ti Zn Ti Ti Ti Ti Ti Zn Ti Ti Ti Zn Ti Ti Zn Ti Ti Zn Ti Ti Ti Ti Ti Ti Ti Ti Ti Zn Ti, Imm2, ×4, 19.23, +15.7
Ti Ti Zn Ti Ti Ti Ti Ti Ti Ti Ti Zn Zn Ti Zn Ti Zn Ti Zn Ti Ti Ti Ti Ti Ti Ti Ti Zn Ti Ti Zn Ti, I4mm, ×2, 19.24, +15.2
Ti Ti Ti Ti Zn Ti Ti Zn Ti Ti Zn Ti Ti Ti Zn Ti Ti Ti Ti Ti Ti Ti Ti Zn Ti Zn Zn Ti Ti Ti Zn Ti, I4mm, ×2, 19.27, +10.6
Ti Ti Ti Ti Zn Ti Ti Zn Ti Ti Zn Ti Ti Ti Zn Ti Ti Ti Ti Ti Zn Ti Ti Zn Ti Ti Zn Ti Ti Ti Zn Ti, I4mm, ×2, 19.36, +7.4
Ti Ti Ti Ti Zn Ti Ti Zn Ti Zn Zn Ti Ti Ti Zn Ti Ti Ti Ti Ti Ti Ti Ti Zn Ti Ti Zn Ti Ti Ti Zn Ti, I4mm, ×2, 19.26, +10.6
Ti Zn Ti Ti Ti Ti Ti Zn Ti Ti Ti Ti Zn Ti Zn Ti Ti Zn Ti Ti Ti Ti Ti Ti Ti Ti Ti Zn Zn Ti Zn Ti, Imm2, ×4, 19.27, +11.0
Ti Ti Ti Ti Ti Ti Ti Ti Ti Zn Ti Zn Zn Ti Zn Ti Ti Ti Ti Ti Ti Ti Ti Zn Ti Ti Ti Zn Zn Ti Zn Ti, Imm2, ×4, 19.29, +10.7
Ti Ti Ti Ti Zn Ti Ti Zn Ti Ti Zn Ti Ti Ti Zn Ti Ti Ti Ti Ti Zn Ti Ti Zn Zn Ti Ti Ti Ti Ti Zn Ti, Imm2, ×4, 19.29, +15.5
Ti Zn Ti Ti Ti Ti Ti Zn Ti Ti Ti Zn Zn Ti Zn Ti Ti Ti Ti Ti Ti Ti Ti Zn Ti Ti Ti Ti Zn Ti Zn Ti, Imm2, ×4, 19.28, +10.5
Ti Zn Ti Ti Ti Ti Ti Zn Ti Ti Ti Zn Zn Ti Zn Ti Ti Zn Ti Ti Ti Ti Ti Zn Ti Ti Ti Ti Ti Ti Zn Ti, Imm2, ×4, 19.27, +10.6
Ti Ti Ti Ti Ti Ti Ti Ti Ti Zn Ti Zn Ti Ti Zn Ti Zn Ti Ti Ti Ti Ti Ti Ti Ti Zn Zn Zn Ti Ti Zn Ti, Imm2, ×4, 19.25, +15.3
Ti Ti Ti Zn Ti Ti Ti Zn Ti Zn Zn Ti Ti Ti Zn Ti Ti Ti Ti Ti Ti Ti Ti Zn Ti Zn Ti Ti Ti Ti Zn Ti, Imm2, ×4, 19.26, +11.7
Ti Ti Ti Zn Ti Ti Ti Zn Ti Ti Zn Zn Ti Ti Zn Ti Ti Zn Ti Ti Ti Ti Ti Zn Ti Ti Ti Ti Ti Ti Zn Ti, Imm2, ×4, 19.17, +15.0
Ti Ti Ti Ti Ti Ti Ti Zn Ti Zn Ti Zn Zn Ti Zn Ti Ti Ti Ti Ti Ti Ti Ti Zn Ti Ti Ti Zn Ti Ti Zn Ti, I4/mmm, ×1, 19.35, +9.9
Ti Ti Ti Ti Ti Ti Ti Ti Ti Zn Ti Zn Zn Ti Zn Ti Ti Ti Ti Ti Ti Ti Ti Zn Ti Zn Ti Zn Ti Ti Zn Ti, Imm2, ×4, 19.29, +10.5
Ti Ti Ti Zn Ti Ti Ti Ti Ti Zn Ti Zn Ti Ti Zn Ti Ti Ti Ti Ti Ti Ti Ti Zn Ti Zn Ti Zn Ti Ti Zn Ti, Imm2, ×4, 19.29, +15.4
Zn Zn Ti Ti Ti Ti Ti Ti Ti Ti Ti Zn Zn Ti Zn Ti Zn Ti Ti Ti Ti Ti Ti Ti Ti Ti Ti Zn Ti Ti Zn Ti, Imm2, ×4, 19.29, +10.7
Ti Ti Zn Zn Ti Ti Ti Zn Ti Ti Ti Ti Ti Ti Zn Ti Ti Ti Ti Zn Ti Ti Ti Zn Ti Zn Ti Ti Ti Ti Zn Ti, I4mm, ×2, 19.27, +11.5
Ti Ti Ti Ti Ti Ti Ti Zn Ti Ti Ti Zn Ti Ti Zn Ti Ti Ti Ti Zn Ti Ti Ti Zn Ti Zn Zn Ti Ti Ti Zn Ti, Imm2, ×4, 19.19, +15.5
Ti Ti Ti Ti Zn Ti Ti Zn Ti Zn Zn Ti Ti Ti Zn Ti Ti Ti Ti Ti Ti Ti Ti Zn Ti Zn Ti Ti Ti Ti Zn Ti, Imm2, ×4, 19.27, +10.8
Ti Ti Zn Zn Ti Ti Ti Ti Ti Ti Ti Zn Ti Ti Zn Ti Ti Ti Zn Ti Ti Ti Ti Zn Zn Ti Ti Ti Ti Ti Zn Ti, I-4m2, ×2, 19.16, +13.5
Ti Zn Ti Zn Ti Ti Ti Ti Ti Ti Ti Zn Ti Ti Zn Ti Ti Zn Ti Zn Ti Ti Ti Zn Ti Ti Ti Ti Ti Ti Zn Ti, Imm2, ×4, 19.23, +15.6
Ti Ti Zn Ti Ti Ti Ti Zn Ti Zn Ti Ti Ti Ti Zn Ti Ti Ti Ti Ti Ti Ti Ti Zn Ti Zn Ti Zn Ti Ti Zn Ti, Imm2, ×4, 19.27, +15.6
Ti Ti Zn Zn Ti Ti Ti Ti Ti Ti Ti Ti Ti Ti Zn Ti Zn Ti Zn Zn Ti Ti Ti Ti Ti Ti Ti Zn Ti Ti Zn Ti, Imm2, ×4, 19.23, +15.4
Zn Zn Ti Ti Zn Ti Ti Ti Ti Ti Ti Ti Zn Ti Zn Ti Zn Zn Ti Ti Ti Ti Ti Ti Ti Ti Ti Ti Ti Ti Zn Ti, I4mm, ×2, 19.22, +12.0
Ti Ti Ti Ti Ti Ti Ti Zn Ti Zn Ti Zn Ti Ti Zn Ti Ti Ti Zn Ti Ti Ti Ti Zn Ti Zn Ti Ti Ti Ti Zn Ti, Imm2, ×4, 19.27, +15.6
Ti Ti Zn Ti Ti Ti Ti Zn Ti Ti Ti Zn Ti Ti Zn Ti Ti Ti Ti Ti Ti Ti Ti Zn Ti Zn Ti Zn Ti Ti Zn Ti, I4mm, ×2, 19.33, +11.0
Ti Ti Zn Zn Ti Ti Ti Ti Zn Ti Ti Ti Ti Ti Zn Ti Ti Ti Zn Zn Ti Ti Ti Zn Ti Ti Ti Ti Ti Ti Zn Ti, Imm2, ×4, 19.25, +14.6
Ti Ti Zn Ti Zn Ti Ti Zn Ti Zn Ti Ti Ti Ti Zn Ti Ti Ti Zn Ti Ti Ti Ti Zn Ti Ti Ti Ti Ti Ti Zn Ti, I4mm, ×2, 19.24, +15.2
Ti Ti Zn Ti Ti Ti Ti Ti Ti Zn Ti Zn Ti Ti Zn Ti Ti Ti Ti Ti Ti Ti Ti Zn Ti Zn Ti Zn Ti Ti Zn Ti, Imm2, ×4, 19.27, +15.6
Ti Ti Zn Ti Ti Ti Ti Zn Ti Ti Ti Zn Ti Ti Zn Ti Ti Ti Zn Ti Ti Ti Ti Zn Ti Ti Ti Zn Ti Ti Zn Ti, I4/mmm, ×1, 19.41, +7.1
Zn Ti Zn Ti Ti Ti Ti Ti Ti Ti Ti Zn Zn Ti Zn Ti Zn Ti Ti Ti Ti Ti Ti Ti Ti Ti Ti Zn Ti Ti Zn Ti, I4mm, ×2, 19.27, +11.3
Zn Ti Ti Ti Ti Ti Ti Ti Ti Ti Ti Zn Zn Ti Zn Ti Zn Zn Ti Ti Ti Ti Ti Ti Ti Ti Ti Ti Zn Ti Zn Ti, Imm2, ×4, 19.25, +11.1
Ti Ti Ti Ti Ti Ti Ti Zn Ti Zn Zn Ti Ti Ti Zn Ti Ti Ti Ti Ti Ti Ti Ti Zn Ti Zn Ti Zn Ti Ti Zn Ti, Imm2, ×4, 19.29, +10.4
Ti Ti Ti Ti Ti Ti Ti Zn Ti Ti Zn Zn Ti Ti Zn Ti Ti Ti Ti Ti Ti Ti Ti Zn Ti Zn Ti Zn Ti Ti Zn Ti, Imm2, ×4, 19.34, +10.2
Ti Ti Ti Ti Ti Ti Ti Zn Ti Zn Ti Ti Ti Ti Zn Ti Ti Ti Ti Ti Zn Ti Ti Zn Ti Zn Ti Ti Zn Ti Zn Ti, I4mm, ×2, 19.25, +11.4
Ti Ti Ti Zn Ti Ti Ti Zn Ti Ti Ti Ti Ti Ti Zn Ti Ti Ti Zn Zn Ti Ti Ti Zn Ti Ti Ti Zn Ti Ti Zn Ti, Imm2, ×4, 19.29, +15.3
Ti Ti Zn Zn Ti Ti Ti Zn Ti Ti Ti Ti Ti Ti Zn Ti Ti Ti Zn Zn Ti Ti Ti Zn Ti Ti Ti Ti Ti Ti Zn Ti, I4mm, ×2, 19.42, +7.7

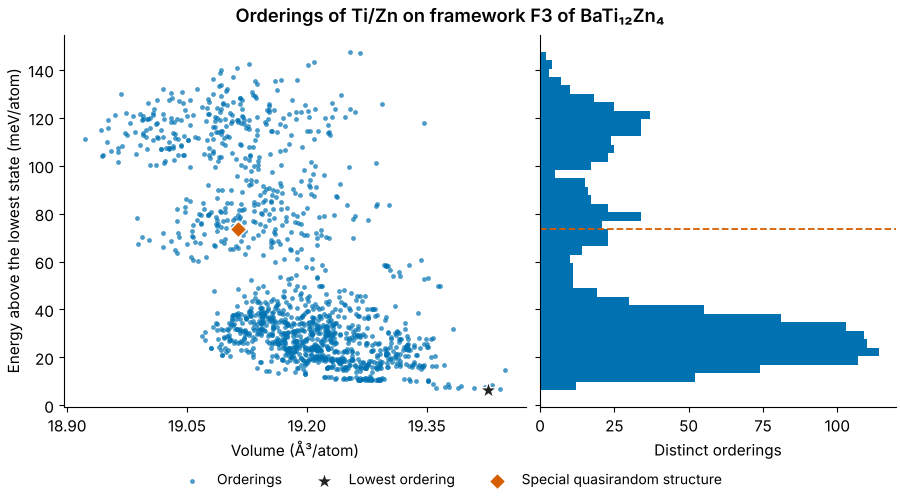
A sample of 1,363 orderings of Ti/Zn in the 34-atom cell of framework F3, weighted towards low energies, lies from +6.4 to +147.6 meV/atom once relaxed. The special quasirandom structure lies at +73.4.
